# The vibrations of BaSr2Br3Cl3

The nominal charges in BaSr2Br3Cl3 are Ba +2, Sr +2, Br -1 and Cl -1. These are the harmonic vibrations of its low states, in a learned interatomic potential.

## S1, at 0.0 meV/atom

Harmonic phonons, in a supercell of 36 atoms: the mean frequency is 3.55 THz and the highest 6.30 THz.
At the few wave vectors tested for instability, no mode lies below 0.3i THz.
The zero-point energy is 22.1 meV/atom. The vibrational free energy is -51.5 meV/atom at 300 K and -413.4 at 900 K, with entropies of 5.09 and 8.34 k per atom.

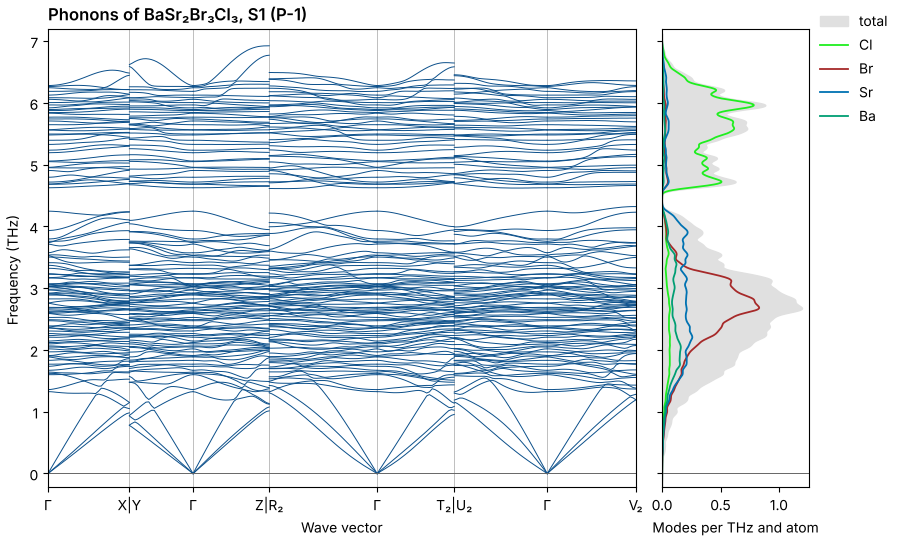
The phonon dispersion of S1, the lowest state, and its density of states by element, from finite displacements in a supercell of 288 atoms in the learned potential, with no splitting of longitudinal and transverse optical modes at Γ. No branch is imaginary. The top tenth of the frequency range, which ends near 6.9 THz, is 80% Cl by kinetic energy, and the lowest 15% of the modes are 33% Br, 32% Sr and 23% Ba.

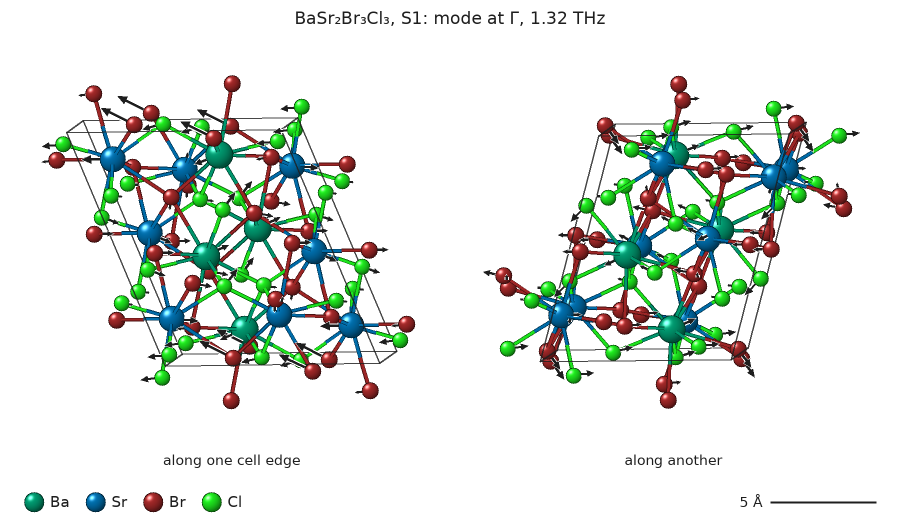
The lowest optical mode at Γ, in S1: 1.32 THz (44 cm⁻¹). By kinetic energy it is 39% Br, 24% Ba, 23% Sr and 14% Cl. The arrows give the atoms' displacements, much enlarged and seen along two edges of the cell. Those under 15% of the largest are left out.

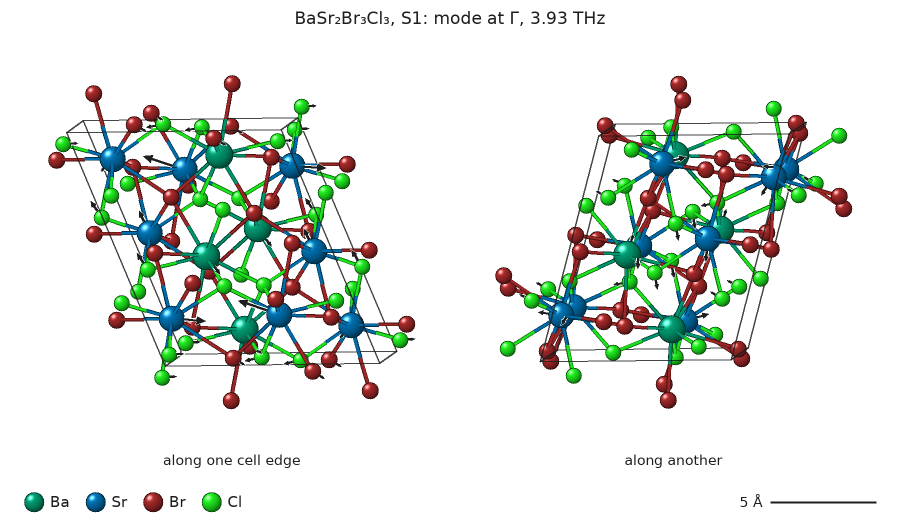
The mode at Γ in which Sr carries most of the motion, in S1: 3.93 THz (131 cm⁻¹). By kinetic energy it is 79% Sr. The arrows give the atoms' displacements, much enlarged and seen along two edges of the cell. Those under 15% of the largest are left out.

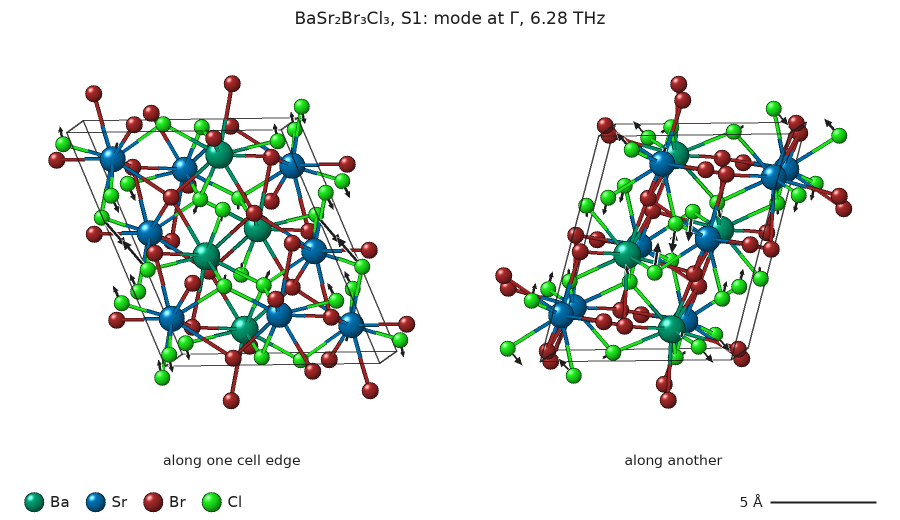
The highest mode at Γ, in S1: 6.28 THz (210 cm⁻¹). By kinetic energy it is 87% Cl. The arrows give the atoms' displacements, much enlarged and seen along two edges of the cell. Those under 15% of the largest are left out.

## S80, at +4.0 meV/atom

Harmonic phonons, in a supercell of 36 atoms: the mean frequency is 3.58 THz and the highest 6.73 THz.
At Γ, in THz: 0.00 0.00 0.00 1.36 1.40 1.62 1.68 1.96 1.99 2.12 2.20 2.24 2.31 2.37 2.62 2.65 2.69 2.79 2.82 2.82 2.85 2.86 2.92 2.93 3.06 3.09 3.18 3.20 3.25 3.31 3.36 3.36 3.43 3.44 3.84 4.18 4.32 4.62 4.68 4.95 4.99 4.99 5.24 5.29 5.37 5.45 5.54 5.79 5.99 6.06 6.53 6.56 6.58 6.65
At the few wave vectors tested for instability, no mode lies below 0.3i THz.
The zero-point energy is 22.2 meV/atom. The vibrational free energy is -49.8 meV/atom at 300 K and -408.3 at 900 K, with entropies of 5.02 and 8.28 k per atom.

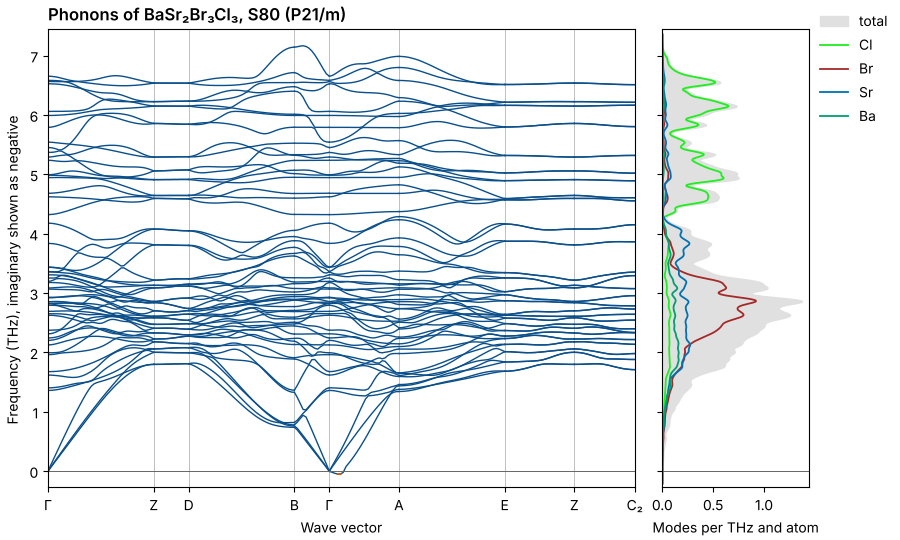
The phonon dispersion of S80, at +4.0 meV/atom, and its density of states by element, from finite displacements in a supercell of 288 atoms in the learned potential, with no splitting of longitudinal and transverse optical modes at Γ. No branch is imaginary by more than 0.1i THz. The top tenth of the frequency range, which ends near 7.2 THz, is 89% Cl by kinetic energy, and the lowest 15% of the modes are 33% Br, 31% Sr and 24% Ba.

## S81, at +5.2 meV/atom

Harmonic phonons, in a supercell of 36 atoms: the mean frequency is 3.56 THz and the highest 6.64 THz.
At Γ, in THz: 0.00 0.00 0.00 2.14 2.18 2.67 2.67 2.79 2.81 3.01 3.01 3.09 3.10 3.32 3.34 3.34 3.55 3.55 4.46 4.46 5.08 5.12 5.14 5.14 5.74 5.74 6.61
At the few wave vectors tested for instability, no mode lies below 0.3i THz.
The zero-point energy is 22.1 meV/atom. The vibrational free energy is -49.7 meV/atom at 300 K and -408.0 at 900 K, with entropies of 5.02 and 8.27 k per atom.

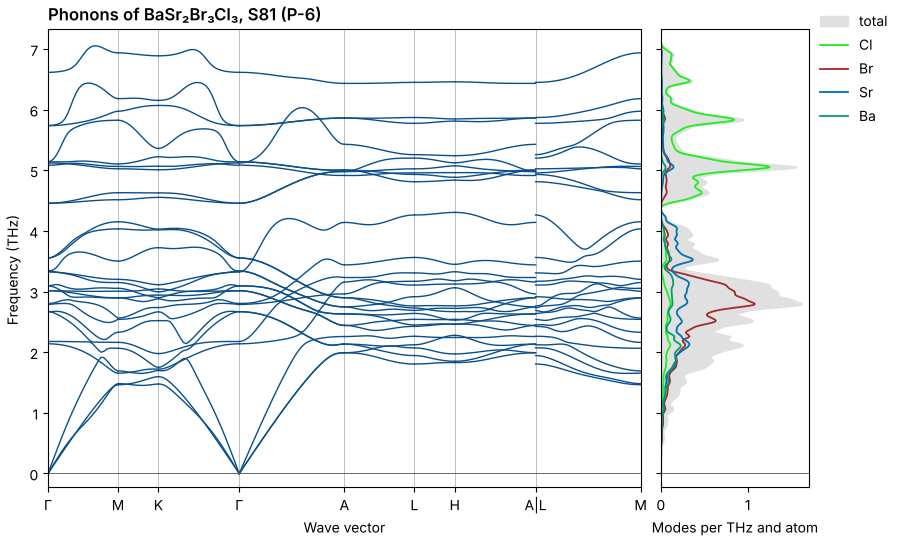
The phonon dispersion of S81, at +5.2 meV/atom, and its density of states by element, from finite displacements in a supercell of 576 atoms in the learned potential, with no splitting of longitudinal and transverse optical modes at Γ. No branch is imaginary. The top tenth of the frequency range, which ends near 7.1 THz, is 90% Cl by kinetic energy, and the lowest 15% of the modes are 33% Br, 29% Sr and 26% Ba.
